# The orderings of SrNb5Pt3 on framework F1

SrNb5Pt3 is treated as an alloy, with no charges. This lists ways in which its elements can be arranged on one framework, each relaxed, atoms and cell together. These energies come from a learned interatomic potential, not from DFT, and are for static structures at zero pressure.

Framework F1 was taken from state S2. In its cell of 36 atoms, Nb and Pt share sites, which gives 225792840 arrangements. With the shared sites taken as alike it has space group Cmcm, and 8 symmetry operations map the cell on itself. 1848 distinct ones were relaxed. A lattice cluster expansion proposed most of them, by importance sampling, but every energy is the potential's own. In 62 the atoms left the framework as they relaxed.

The mean cell, in Å and degrees: a 6.553, b 6.653, c 15.838, α 84.0, β 84.2, γ 89.5
Its other atoms, in fractional coordinates:
Sr 0.775 0.275 0.888
Sr 0.281 0.277 0.887
Sr 0.781 0.779 0.894
Sr 0.277 0.775 0.887
The shared sites:
1 0.133 0.121 0.537
2 0.837 0.330 0.636
3 0.078 0.073 0.731
4 0.986 0.464 0.049
5 0.229 0.218 0.144
6 0.934 0.431 0.241
7 0.174 0.169 0.338
8 0.884 0.374 0.439
9 0.598 0.109 0.538
10 0.344 0.351 0.639
11 0.562 0.062 0.730
12 0.484 0.494 0.045
13 0.699 0.214 0.140
14 0.443 0.460 0.242
15 0.651 0.162 0.339
16 0.393 0.403 0.437
17 0.105 0.611 0.536
18 0.846 0.855 0.638
19 0.051 0.561 0.729
20 0.997 0.007 0.048
21 0.199 0.710 0.139
22 0.937 0.949 0.239
23 0.148 0.662 0.341
24 0.894 0.906 0.439
25 0.625 0.623 0.537
26 0.333 0.828 0.641
27 0.583 0.573 0.728
28 0.477 0.976 0.049
29 0.725 0.718 0.134
30 0.437 0.919 0.241
31 0.681 0.670 0.342
32 0.384 0.878 0.437

Each line gives the elements on the shared sites in that order, the space group before relaxing if it isn't P1, the number of arrangements that symmetry makes the same as this one, the relaxed volume in Å³/atom, and the energy in meV per atom above the lowest state of SrNb5Pt3 that the search found. These are the 100 lowest of the 1848, in no order.

Nb Nb Pt Pt Nb Pt Nb Nb Pt Nb Pt Pt Nb Nb Nb Nb Nb Nb Pt Pt Nb Pt Pt Nb Nb Nb Pt Pt Nb Nb Nb Nb, ×8, 18.52, +15.9
Pt Nb Pt Pt Nb Nb Nb Nb Nb Nb Pt Pt Nb Nb Nb Pt Pt Nb Pt Pt Nb Nb Nb Nb Nb Nb Pt Pt Nb Nb Pt Nb, ×8, 18.55, +15.6
Pt Nb Pt Pt Nb Nb Pt Nb Nb Nb Pt Pt Nb Pt Nb Nb Nb Nb Pt Pt Nb Nb Nb Nb Nb Nb Pt Pt Nb Pt Nb Nb, ×8, 18.53, +15.8
Nb Nb Pt Pt Nb Pt Pt Nb Nb Nb Pt Pt Nb Nb Nb Pt Nb Nb Pt Pt Nb Nb Nb Nb Pt Nb Pt Pt Nb Nb Nb Nb, ×8, 18.49, +17.6
Nb Nb Pt Pt Nb Pt Nb Nb Nb Nb Pt Pt Nb Nb Nb Pt Nb Nb Pt Pt Nb Pt Pt Nb Nb Nb Pt Pt Nb Nb Nb Nb, ×8, 18.55, +15.6
Nb Nb Pt Pt Nb Nb Nb Nb Nb Nb Pt Pt Nb Pt Nb Pt Nb Nb Pt Pt Nb Nb Pt Nb Nb Nb Pt Pt Nb Nb Nb Pt, ×8, 18.59, +15.8
Nb Nb Pt Pt Nb Nb Nb Nb Nb Nb Pt Pt Nb Pt Pt Pt Nb Nb Pt Pt Nb Nb Nb Nb Nb Nb Pt Pt Nb Nb Nb Pt, ×8, 18.59, +15.8
Nb Nb Pt Pt Nb Nb Nb Pt Pt Nb Pt Pt Nb Nb Nb Nb Nb Nb Pt Pt Nb Nb Pt Nb Nb Nb Pt Pt Nb Pt Nb Nb, Cm, ×4, 18.48, +18.1
Nb Nb Pt Pt Nb Nb Nb Nb Nb Nb Pt Pt Nb Pt Nb Nb Nb Nb Pt Pt Nb Pt Nb Pt Pt Nb Pt Pt Nb Nb Nb Nb, Cm, ×4, 18.47, +16.9
Nb Nb Pt Pt Nb Nb Nb Pt Nb Nb Pt Pt Nb Nb Nb Pt Nb Nb Pt Pt Nb Nb Pt Nb Nb Nb Pt Pt Nb Pt Nb Nb, ×8, 18.57, +14.0
Nb Nb Pt Pt Nb Pt Nb Nb Nb Nb Pt Pt Nb Pt Nb Nb Nb Nb Pt Pt Nb Nb Nb Nb Nb Nb Pt Pt Nb Pt Nb Pt, ×8, 18.59, +17.5
Nb Nb Pt Pt Nb Pt Pt Nb Nb Nb Pt Pt Nb Pt Nb Pt Nb Nb Pt Pt Nb Nb Nb Nb Nb Nb Pt Pt Nb Nb Nb Nb, ×8, 18.57, +17.0
Nb Nb Pt Pt Nb Nb Nb Pt Nb Nb Pt Pt Nb Pt Nb Nb Pt Nb Pt Pt Nb Nb Nb Nb Nb Nb Pt Pt Nb Pt Nb Nb, ×8, 18.52, +13.3
Nb Nb Pt Pt Nb Pt Nb Nb Nb Nb Pt Pt Nb Nb Nb Nb Nb Nb Pt Pt Nb Nb Pt Pt Nb Nb Pt Pt Nb Nb Nb Pt, ×8, 18.57, +14.0
Nb Nb Pt Pt Nb Nb Nb Nb Pt Nb Pt Pt Nb Nb Nb Pt Nb Nb Pt Pt Nb Nb Pt Nb Nb Nb Pt Pt Nb Pt Nb Nb, ×8, 18.49, +17.6
Nb Nb Pt Pt Nb Nb Nb Pt Nb Nb Pt Pt Nb Nb Nb Pt Nb Nb Pt Pt Nb Nb Nb Nb Pt Nb Pt Pt Nb Pt Nb Nb, ×8, 18.54, +16.3
Pt Nb Pt Pt Nb Nb Nb Nb Nb Nb Pt Pt Nb Pt Nb Nb Nb Nb Pt Pt Nb Pt Nb Pt Nb Nb Pt Pt Nb Nb Nb Nb, Cm, ×4, 18.47, +16.9
Pt Nb Pt Pt Nb Pt Nb Nb Nb Nb Pt Pt Nb Nb Nb Nb Pt Nb Pt Pt Nb Pt Nb Nb Nb Nb Pt Pt Nb Nb Nb Nb, P-1, ×4, 18.55, +9.0
Nb Nb Pt Pt Nb Nb Pt Nb Nb Nb Pt Pt Nb Nb Nb Nb Pt Nb Pt Pt Nb Nb Nb Nb Pt Nb Pt Pt Nb Nb Nb Pt, ×8, 18.56, +15.6
Nb Nb Pt Pt Nb Nb Nb Nb Nb Nb Pt Pt Nb Nb Pt Nb Pt Nb Pt Pt Nb Pt Nb Nb Nb Nb Pt Pt Nb Nb Nb Pt, ×8, 18.49, +17.5
Nb Nb Pt Pt Nb Pt Nb Nb Pt Nb Pt Pt Nb Pt Nb Nb Nb Nb Pt Pt Nb Pt Nb Nb Nb Nb Pt Pt Nb Nb Nb Nb, Cm, ×4, 18.58, +18.1
Nb Nb Pt Pt Nb Nb Nb Pt Nb Nb Pt Pt Nb Nb Nb Pt Nb Nb Pt Pt Nb Pt Nb Nb Nb Nb Pt Pt Nb Nb Pt Nb, ×8, 18.57, +14.0
Pt Nb Pt Pt Nb Pt Nb Nb Nb Nb Pt Pt Nb Nb Nb Nb Pt Nb Pt Pt Nb Nb Nb Nb Pt Nb Pt Pt Nb Nb Nb Nb, Cm, ×4, 18.58, +18.1
Nb Nb Pt Pt Nb Nb Nb Nb Nb Nb Pt Pt Nb Pt Pt Nb Pt Nb Pt Pt Nb Nb Nb Pt Nb Nb Pt Pt Nb Nb Nb Nb, P-1, ×4, 18.48, +18.1
Pt Nb Pt Pt Nb Nb Nb Pt Nb Nb Pt Pt Nb Pt Nb Nb Nb Nb Pt Pt Nb Nb Nb Nb Nb Nb Pt Pt Nb Pt Nb Nb, ×8, 18.52, +15.3
Nb Nb Pt Pt Nb Pt Nb Nb Nb Nb Pt Pt Nb Nb Nb Pt Pt Nb Pt Pt Nb Pt Nb Nb Nb Nb Pt Pt Nb Nb Nb Nb, ×8, 18.52, +15.2
Nb Nb Pt Pt Nb Nb Nb Nb Nb Nb Pt Pt Nb Pt Nb Pt Nb Nb Pt Pt Nb Pt Nb Pt Nb Nb Pt Pt Nb Nb Nb Nb, Amm2, ×2, 18.50, +17.5
Pt Nb Pt Pt Nb Nb Nb Nb Nb Nb Pt Pt Nb Pt Nb Nb Pt Nb Pt Pt Nb Nb Nb Nb Nb Nb Pt Pt Nb Pt Nb Nb, P-1, ×4, 18.54, +8.7
Nb Nb Pt Pt Nb Nb Nb Pt Nb Nb Pt Pt Nb Nb Pt Nb Nb Nb Pt Pt Nb Pt Nb Nb Nb Nb Pt Pt Nb Pt Nb Nb, ×8, 18.55, +15.7
Nb Nb Pt Pt Nb Nb Nb Pt Nb Nb Pt Pt Nb Pt Pt Nb Nb Nb Pt Pt Nb Nb Nb Pt Nb Nb Pt Pt Nb Nb Nb Nb, ×8, 18.57, +14.0
Nb Nb Pt Pt Nb Nb Nb Nb Pt Nb Pt Pt Nb Pt Nb Nb Nb Nb Pt Pt Nb Nb Nb Pt Pt Nb Pt Pt Nb Nb Nb Nb, ×8, 18.53, +15.9
Nb Nb Pt Pt Nb Pt Nb Nb Nb Nb Pt Pt Nb Nb Nb Nb Nb Nb Pt Pt Nb Nb Pt Pt Nb Nb Pt Pt Nb Nb Pt Nb, ×8, 18.61, +18.0
Nb Nb Pt Pt Nb Pt Pt Nb Nb Nb Pt Pt Nb Pt Nb Nb Nb Nb Pt Pt Nb Nb Nb Nb Pt Nb Pt Pt Nb Nb Nb Nb, ×8, 18.53, +15.9
Nb Nb Pt Pt Nb Nb Nb Pt Nb Nb Pt Pt Nb Nb Pt Nb Nb Nb Pt Pt Nb Pt Nb Nb Nb Nb Pt Pt Nb Nb Pt Nb, ×8, 18.60, +14.4
Pt Nb Pt Pt Nb Pt Nb Nb Nb Nb Pt Pt Nb Nb Nb Nb Nb Nb Pt Pt Nb Pt Nb Nb Pt Nb Pt Pt Nb Nb Nb Nb, ×8, 18.53, +16.9
Pt Nb Pt Pt Nb Nb Nb Pt Nb Nb Pt Pt Nb Pt Nb Nb Nb Nb Pt Pt Nb Nb Nb Pt Nb Nb Pt Pt Nb Nb Nb Nb, ×8, 18.55, +16.3
Nb Nb Pt Pt Nb Nb Pt Pt Nb Nb Pt Pt Nb Nb Nb Nb Nb Nb Pt Pt Nb Pt Nb Pt Nb Nb Pt Pt Nb Nb Nb Nb, ×8, 18.59, +15.8
Nb Nb Pt Pt Nb Nb Pt Nb Pt Nb Pt Pt Nb Nb Nb Pt Nb Nb Pt Pt Nb Nb Nb Nb Nb Nb Pt Pt Nb Nb Nb Pt, ×8, 18.61, +18.0
Nb Nb Pt Pt Nb Nb Nb Nb Nb Nb Pt Pt Nb Nb Pt Nb Pt Nb Pt Pt Nb Pt Nb Nb Nb Nb Pt Pt Nb Nb Pt Nb, ×8, 18.55, +16.3
Nb Nb Pt Pt Nb Nb Nb Pt Nb Nb Pt Pt Nb Nb Pt Nb Nb Nb Pt Pt Nb Nb Nb Nb Pt Nb Pt Pt Nb Nb Pt Nb, ×8, 18.59, +15.8
Nb Nb Pt Pt Nb Pt Nb Nb Nb Nb Pt Pt Nb Nb Nb Nb Pt Nb Pt Pt Nb Nb Nb Pt Nb Nb Pt Pt Nb Nb Nb Pt, ×8, 18.54, +16.3
Nb Nb Pt Pt Nb Nb Nb Nb Pt Nb Pt Pt Nb Nb Nb Nb Nb Nb Pt Pt Nb Nb Pt Nb Pt Nb Pt Pt Nb Pt Nb Nb, ×8, 18.52, +13.3
Nb Nb Pt Pt Nb Nb Nb Nb Pt Nb Pt Pt Nb Nb Pt Nb Nb Nb Pt Pt Nb Nb Nb Nb Pt Nb Pt Pt Nb Pt Nb Nb, ×8, 18.52, +15.2
Nb Nb Pt Pt Nb Nb Pt Nb Pt Nb Pt Pt Nb Nb Nb Nb Nb Nb Pt Pt Nb Nb Nb Nb Pt Nb Pt Pt Nb Pt Nb Nb, ×8, 18.52, +13.4
Nb Nb Pt Pt Nb Nb Nb Pt Nb Nb Pt Pt Nb Nb Nb Nb Nb Nb Pt Pt Nb Nb Nb Pt Nb Nb Pt Pt Nb Pt Pt Nb, ×8, 18.57, +14.0
Nb Nb Pt Pt Nb Nb Nb Nb Nb Nb Pt Pt Nb Pt Nb Nb Pt Nb Pt Pt Nb Nb Nb Nb Pt Nb Pt Pt Nb Nb Pt Nb, ×8, 18.52, +16.7
Nb Nb Pt Pt Nb Nb Pt Nb Nb Nb Pt Pt Nb Nb Pt Nb Pt Nb Pt Pt Nb Nb Nb Pt Nb Nb Pt Pt Nb Nb Nb Nb, ×8, 18.57, +14.0
Nb Nb Pt Pt Nb Nb Nb Nb Nb Nb Pt Pt Nb Pt Nb Nb Pt Nb Pt Pt Nb Nb Nb Nb Pt Nb Pt Pt Nb Pt Nb Nb, ×8, 18.57, +14.1
Pt Nb Pt Pt Nb Pt Pt Nb Nb Nb Pt Pt Nb Nb Nb Nb Nb Nb Pt Pt Nb Nb Nb Nb Pt Nb Pt Pt Nb Nb Nb Nb, ×8, 18.47, +16.8
Nb Nb Pt Pt Nb Nb Nb Nb Nb Nb Pt Pt Nb Pt Nb Nb Nb Nb Pt Pt Nb Nb Nb Pt Nb Nb Pt Pt Nb Pt Nb Pt, ×8, 18.59, +14.3
Nb Nb Pt Pt Nb Pt Nb Nb Nb Nb Pt Pt Nb Nb Nb Nb Pt Nb Pt Pt Nb Nb Nb Nb Nb Nb Pt Pt Nb Pt Nb Pt, Cm, ×4, 18.47, +16.9
Pt Nb Pt Pt Nb Nb Pt Nb Nb Nb Pt Pt Nb Nb Nb Nb Pt Nb Pt Pt Nb Nb Nb Nb Nb Nb Pt Pt Nb Pt Nb Nb, ×8, 18.52, +16.7
Nb Nb Pt Pt Nb Nb Nb Nb Nb Nb Pt Pt Nb Nb Nb Nb Nb Nb Pt Pt Nb Pt Nb Pt Nb Nb Pt Pt Nb Nb Pt Pt, ×8, 18.59, +15.8
Nb Nb Pt Pt Nb Nb Nb Nb Pt Nb Pt Pt Nb Pt Pt Nb Nb Nb Pt Pt Nb Nb Nb Nb Nb Nb Pt Pt Nb Pt Nb Nb, ×8, 18.53, +15.8
Nb Nb Pt Pt Nb Nb Pt Pt Nb Nb Pt Pt Nb Nb Nb Nb Nb Nb Pt Pt Nb Nb Pt Pt Nb Nb Pt Pt Nb Nb Nb Nb, P-1, ×4, 18.63, +5.0
Nb Nb Pt Pt Nb Nb Nb Nb Nb Nb Pt Pt Nb Nb Pt Nb Nb Nb Pt Pt Nb Pt Nb Nb Nb Nb Pt Pt Nb Nb Pt Pt, ×8, 18.61, +18.0
Nb Nb Pt Pt Nb Nb Nb Nb Nb Nb Pt Pt Nb Pt Nb Pt Nb Nb Pt Pt Nb Nb Nb Pt Nb Nb Pt Pt Nb Pt Nb Nb, ×8, 18.54, +16.5
Nb Nb Pt Pt Nb Pt Pt Nb Nb Nb Pt Pt Nb Pt Nb Nb Nb Nb Pt Pt Nb Nb Nb Pt Nb Nb Pt Pt Nb Nb Nb Nb, ×8, 18.55, +15.6
Pt Nb Pt Pt Nb Nb Nb Nb Nb Nb Pt Pt Nb Pt Nb Nb Nb Nb Pt Pt Nb Nb Nb Nb Nb Nb Pt Pt Nb Nb Pt Pt, ×8, 18.49, +17.6
Nb Nb Pt Pt Nb Pt Nb Pt Nb Nb Pt Pt Nb Nb Nb Pt Nb Nb Pt Pt Nb Nb Nb Nb Nb Nb Pt Pt Nb Pt Nb Nb, ×8, 18.54, +17.0
Pt Nb Pt Pt Nb Nb Nb Pt Nb Nb Pt Pt Nb Nb Nb Nb Nb Nb Pt Pt Nb Nb Nb Nb Nb Nb Pt Pt Nb Pt Pt Nb, P-1, ×4, 18.48, +18.1
Nb Nb Pt Pt Nb Nb Nb Nb Nb Nb Pt Pt Nb Pt Pt Nb Nb Nb Pt Pt Nb Nb Nb Nb Nb Nb Pt Pt Nb Pt Nb Pt, ×8, 18.57, +16.8
Nb Nb Pt Pt Nb Pt Nb Pt Nb Nb Pt Pt Nb Nb Nb Pt Nb Nb Pt Pt Nb Nb Nb Nb Nb Nb Pt Pt Nb Nb Pt Nb, ×8, 18.59, +15.8
Nb Nb Pt Pt Nb Nb Pt Pt Nb Nb Pt Pt Nb Nb Nb Nb Nb Nb Pt Pt Nb Nb Nb Pt Nb Nb Pt Pt Nb Pt Nb Nb, ×8, 18.57, +14.0
Nb Nb Pt Pt Nb Nb Nb Nb Nb Nb Pt Pt Nb Pt Pt Nb Nb Nb Pt Pt Nb Nb Nb Nb Nb Nb Pt Pt Nb Nb Pt Pt, ×8, 18.60, +14.4
Nb Nb Pt Pt Nb Nb Pt Pt Nb Nb Pt Pt Nb Pt Nb Nb Nb Nb Pt Pt Nb Nb Nb Nb Pt Nb Pt Pt Nb Nb Nb Nb, ×8, 18.49, +17.6
Nb Nb Pt Pt Nb Nb Nb Nb Nb Nb Pt Pt Nb Pt Nb Nb Pt Nb Pt Pt Nb Nb Pt Nb Pt Nb Pt Pt Nb Nb Nb Nb, ×8, 18.52, +16.8
Nb Nb Pt Pt Nb Nb Nb Nb Pt Nb Pt Pt Nb Nb Pt Nb Nb Nb Pt Pt Nb Pt Nb Nb Pt Nb Pt Pt Nb Nb Nb Nb, ×8, 18.52, +15.2
Nb Nb Pt Pt Nb Nb Nb Nb Nb Nb Pt Pt Nb Nb Pt Pt Nb Nb Pt Pt Nb Pt Nb Nb Pt Nb Pt Pt Nb Nb Nb Nb, ×8, 18.49, +17.6
Nb Nb Pt Pt Nb Nb Nb Pt Nb Nb Pt Pt Nb Pt Nb Nb Nb Nb Pt Pt Nb Nb Nb Pt Nb Nb Pt Pt Nb Pt Nb Nb, ×8, 18.56, +1.8
Nb Nb Pt Pt Nb Pt Nb Pt Nb Nb Pt Pt Nb Nb Nb Nb Pt Nb Pt Pt Nb Nb Nb Nb Nb Nb Pt Pt Nb Pt Nb Nb, Cm, ×4, 18.47, +16.9
Nb Nb Pt Pt Nb Nb Pt Nb Nb Nb Pt Pt Nb Nb Pt Nb Pt Nb Pt Pt Nb Pt Nb Nb Nb Nb Pt Pt Nb Nb Nb Nb, ×8, 18.55, +16.3
Pt Nb Pt Pt Nb Nb Nb Nb Nb Nb Pt Pt Nb Pt Pt Nb Pt Nb Pt Pt Nb Nb Nb Nb Nb Nb Pt Pt Nb Nb Nb Nb, ×8, 18.52, +13.2
Nb Nb Pt Pt Nb Nb Nb Nb Nb Nb Pt Pt Nb Pt Nb Nb Nb Nb Pt Pt Nb Nb Nb Nb Pt Nb Pt Pt Nb Pt Nb Pt, ×8, 18.52, +15.1
Pt Nb Pt Pt Nb Nb Pt Nb Nb Nb Pt Pt Nb Pt Nb Nb Pt Nb Pt Pt Nb Nb Nb Nb Nb Nb Pt Pt Nb Nb Nb Nb, ×8, 18.52, +15.1
Nb Nb Pt Pt Nb Nb Nb Nb Nb Nb Pt Pt Nb Nb Pt Pt Nb Nb Pt Pt Nb Nb Nb Nb Nb Nb Pt Pt Nb Pt Pt Nb, ×8, 18.60, +14.4
Nb Nb Pt Pt Nb Nb Nb Pt Nb Nb Pt Pt Nb Nb Nb Nb Nb Nb Pt Pt Nb Pt Nb Pt Nb Nb Pt Pt Nb Pt Nb Nb, ×8, 18.59, +14.4
Nb Nb Pt Pt Nb Nb Nb Nb Nb Nb Pt Pt Nb Pt Nb Nb Pt Nb Pt Pt Nb Pt Nb Nb Pt Nb Pt Pt Nb Nb Nb Nb, ×8, 18.53, +16.9
Nb Nb Pt Pt Nb Nb Nb Nb Nb Nb Pt Pt Nb Pt Nb Nb Pt Nb Pt Pt Nb Nb Nb Pt Nb Nb Pt Pt Nb Nb Pt Nb, ×8, 18.49, +17.6
Nb Nb Pt Pt Nb Pt Nb Nb Nb Nb Pt Pt Nb Nb Nb Nb Pt Nb Pt Pt Nb Pt Nb Nb Nb Nb Pt Pt Nb Nb Nb Pt, ×8, 18.52, +15.3
Pt Nb Pt Pt Nb Nb Nb Nb Nb Nb Pt Pt Nb Nb Pt Nb Pt Nb Pt Pt Nb Nb Nb Nb Pt Nb Pt Pt Nb Nb Nb Nb, Cm, ×4, 18.59, +16.7
Pt Nb Pt Pt Nb Nb Pt Nb Nb Nb Pt Pt Nb Nb Pt Pt Nb Nb Pt Pt Nb Nb Nb Nb Nb Nb Pt Pt Nb Nb Nb Nb, ×8, 18.59, +15.8
Pt Nb Pt Pt Nb Pt Nb Nb Nb Nb Pt Pt Nb Nb Nb Pt Nb Nb Pt Pt Nb Nb Nb Nb Nb Nb Pt Pt Nb Nb Pt Nb, ×8, 18.49, +17.5
Nb Nb Pt Pt Nb Nb Pt Pt Nb Nb Pt Pt Nb Nb Nb Pt Nb Nb Pt Pt Nb Pt Nb Nb Nb Nb Pt Pt Nb Nb Nb Nb, ×8, 18.57, +14.0
Pt Nb Pt Pt Nb Nb Nb Nb Nb Nb Pt Pt Nb Nb Nb Nb Nb Nb Pt Pt Nb Nb Pt Nb Nb Nb Pt Pt Nb Pt Pt Nb, ×8, 18.55, +16.3
Nb Nb Pt Pt Nb Nb Nb Nb Nb Nb Pt Pt Nb Nb Nb Pt Nb Nb Pt Pt Nb Nb Pt Nb Nb Nb Pt Pt Nb Nb Pt Pt, ×8, 18.64, +12.4
Nb Nb Pt Pt Nb Nb Nb Nb Nb Nb Pt Pt Nb Nb Nb Pt Pt Nb Pt Pt Nb Nb Pt Nb Pt Nb Pt Pt Nb Nb Nb Nb, ×8, 18.57, +16.9
Nb Nb Pt Pt Nb Nb Nb Nb Pt Nb Pt Pt Nb Nb Pt Nb Pt Nb Pt Pt Nb Nb Nb Nb Pt Nb Pt Pt Nb Nb Nb Nb, ×8, 18.59, +17.5
Nb Nb Pt Pt Nb Pt Nb Nb Nb Nb Pt Pt Nb Pt Nb Nb Nb Nb Pt Pt Nb Pt Nb Nb Nb Nb Pt Pt Nb Nb Nb Pt, Cm, ×4, 18.59, +16.8
Nb Nb Pt Pt Nb Nb Nb Nb Pt Nb Pt Pt Nb Pt Nb Pt Nb Nb Pt Pt Nb Pt Nb Nb Nb Nb Pt Pt Nb Nb Nb Nb, ×8, 18.47, +16.8
Nb Nb Pt Pt Nb Nb Nb Pt Nb Nb Pt Pt Nb Nb Nb Nb Nb Nb Pt Pt Nb Pt Nb Nb Nb Nb Pt Pt Nb Pt Nb Pt, ×8, 18.54, +16.5
Nb Nb Pt Pt Nb Nb Nb Nb Nb Nb Pt Pt Nb Nb Nb Nb Nb Nb Pt Pt Nb Pt Nb Pt Pt Nb Pt Pt Nb Pt Nb Nb, ×8, 18.52, +15.1
Nb Nb Pt Pt Nb Pt Nb Pt Nb Nb Pt Pt Nb Nb Nb Nb Nb Nb Pt Pt Nb Pt Nb Pt Nb Nb Pt Pt Nb Nb Nb Nb, ×8, 18.57, +11.1
Nb Nb Pt Pt Nb Pt Nb Nb Nb Nb Pt Pt Nb Nb Pt Pt Nb Nb Pt Pt Nb Nb Nb Nb Nb Nb Pt Pt Nb Nb Pt Nb, ×8, 18.61, +18.0
Nb Nb Pt Pt Nb Pt Nb Nb Pt Nb Pt Pt Nb Nb Nb Pt Nb Nb Pt Pt Nb Nb Nb Nb Nb Nb Pt Pt Nb Nb Nb Pt, ×8, 18.55, +16.3
Nb Nb Pt Pt Nb Nb Pt Pt Nb Nb Pt Pt Nb Nb Pt Pt Nb Nb Pt Pt Nb Nb Nb Nb Nb Nb Pt Pt Nb Nb Nb Nb, P-1, ×4, 18.63, +5.0
Pt Nb Pt Pt Nb Nb Nb Nb Nb Nb Pt Pt Nb Pt Nb Nb Nb Nb Pt Pt Nb Nb Nb Pt Nb Nb Pt Pt Nb Pt Nb Nb, ×8, 18.52, +15.2
Nb Nb Pt Pt Nb Nb Nb Pt Nb Nb Pt Pt Nb Pt Nb Pt Nb Nb Pt Pt Nb Pt Nb Nb Nb Nb Pt Pt Nb Nb Nb Nb, ×8, 18.54, +17.0
Nb Nb Pt Pt Nb Pt Nb Nb Nb Nb Pt Pt Nb Nb Pt Nb Pt Nb Pt Pt Nb Nb Nb Nb Nb Nb Pt Pt Nb Nb Pt Nb, ×8, 18.55, +16.3
Nb Nb Pt Pt Nb Nb Nb Nb Nb Nb Pt Pt Nb Nb Nb Nb Nb Nb Pt Pt Nb Pt Pt Pt Nb Nb Pt Pt Nb Pt Nb Nb, ×8, 18.57, +16.8

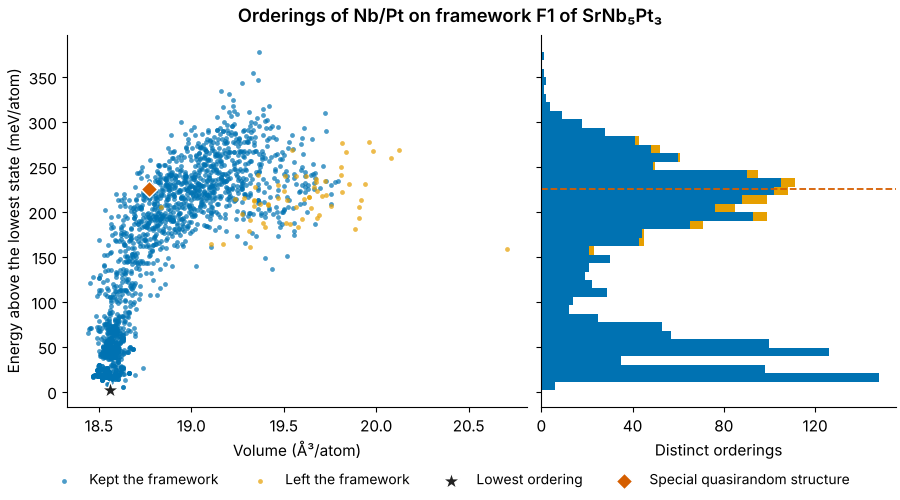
A sample of 1,848 orderings of Nb/Pt in the 36-atom cell of framework F1, weighted towards low energies, lies from +1.8 to +378.1 meV/atom once relaxed. The special quasirandom structure lies at +225.6. In 62 the atoms left the framework.
